# The melt: density, structure, diffusion, conductivity and viscosity: ErAs3O9, polymorph S2

The nominal charges in ErAs3O9 are Er +3, As +5 and O -2.

Classical molecular dynamics of the melt in a learned interatomic potential, with diffusion from mean squared displacements and viscosity from the Green–Kubo relation. A melt has no memory of a polymorph, so this holds for the composition. The box holds 312 atoms for 82 ps, so the melt cannot part into two liquids or lose a gas as a real one might, and diffusion in so small a box is somewhat too slow. The nuclei are classical, and the potential has no explicit electrons.

A box of 312 atoms was melted at 2640 K and drawn out into a cube. Copies were run at 1.05, 1.2 and 1.35 times 1590 K, a working value that was set from the runs on polymorph S2 and is not a melting point. Each settled for 12 ps and was measured for 20 ps at zero pressure, and then ran for 50 ps at its mean volume with a weak thermostat. The time step was 2 fs.

A run is left out if it swelled to over 2.5 times the volume of the crystal at rest, as when something boils off, or if its volume drifted steadily by over 6% from the first three tenths of the measured stretch to the last three. So is any run hotter than one that swelled.

| T (K) | Volume over the crystal's | Drift (%) | Kept |
| --- | --- | --- | --- |
| 1670 | 1.57 ± 0.02 | 1.3 | yes |
| 1910 | 1.53 ± 0.03 | 2.9 | yes |
| 2150 | 1.50 ± 0.01 | 1.6 | yes |

## Density and heat capacity

The enthalpy is measured from the crystal at rest, whose volume is 11.27 Å³ per atom. Errors are from five blocks, and are doubled, since a melt's blocks are correlated. The density is 1.66054 × 41.232/V, where 41.232 is the mean atomic mass.

| T set (K) | T found (K) | Enthalpy (meV/atom) | V (Å³/atom) | Density (g/cm³) |
| --- | --- | --- | --- | --- |
| 1670 | 1675 | 580.2 ± 7.2 | 17.70 ± 0.19 | 3.868 ± 0.042 |
| 1910 | 1923 | 657.6 ± 5.7 | 17.27 ± 0.29 | 3.966 ± 0.067 |
| 2150 | 2135 | 739.9 ± 8.5 | 16.94 ± 0.16 | 4.042 ± 0.038 |

A melt that is still settling, or boiling, shows a drift. These are successive tenths of each measured stretch, as the enthalpy and V.

| Tenth | 1670 K | 1910 K | 2150 K |
| --- | --- | --- | --- |
| 1 | 561.3, 17.28 | 646.7, 17.04 | 725.4, 16.78 |
| 2 | 578.2, 17.39 | 656.8, 16.88 | 742.7, 16.54 |
| 3 | 599.7, 17.85 | 664.0, 17.07 | 751.3, 16.86 |
| 4 | 577.7, 17.84 | 659.9, 16.90 | 748.5, 17.37 |
| 5 | 570.0, 17.89 | 652.8, 17.20 | 748.6, 17.05 |
| 6 | 583.6, 17.78 | 648.3, 17.37 | 733.9, 16.80 |
| 7 | 591.5, 17.80 | 644.6, 17.74 | 723.7, 17.02 |
| 8 | 584.6, 17.75 | 672.7, 17.78 | 730.4, 16.86 |
| 9 | 588.2, 17.80 | 667.6, 17.50 | 741.6, 16.81 |
| 10 | 567.2, 17.63 | 662.6, 17.17 | 753.4, 17.31 |

A straight line's slope is Σ (T − T̄) y / Σ (T − T̄)², with the temperatures found, and its error is from the points' errors or their scatter, whichever is larger. With y = ln V the expansion is -10.17/106016 = -96 ± 31 × 10⁻⁶/K, and with y the enthalpy the heat capacity is 36712/106016 = 0.3463 meV/K per atom, or 4.02 ± 0.28 k.

## Structure

g(r) is the density of one element's atoms at a distance r from another's, over their mean density. It was gathered in steps of 0.05 Å, and is printed in steps of 0.1 Å from the first that isn't empty.

At 1670 K:

| r (Å) | O–O | O–As | O–Er | As–As | As–Er | Er–Er |
| --- | --- | --- | --- | --- | --- | --- |
| 1.15 | 0.14 | 0 | 0 | 0 | 0 | 0 |
| 1.25 | 0.21 | 0 | 0 | 0 | 0 | 0 |
| 1.35 | 0.02 | 0 | 0 | 0 | 0 | 0 |
| 1.45 | 0 | 0.06 | 0 | 0 | 0 | 0 |
| 1.55 | 0 | 2.93 | 0 | 0 | 0 | 0 |
| 1.65 | 0 | 10.70 | 0 | 0 | 0 | 0 |
| 1.75 | 0 | 8.16 | 0 | 0 | 0 | 0 |
| 1.85 | 0 | 3.47 | 0.05 | 0 | 0 | 0 |
| 1.95 | 0 | 1.05 | 0.75 | 0 | 0 | 0 |
| 2.05 | 0 | 0.35 | 2.88 | 0 | 0 | 0 |
| 2.15 | 0.02 | 0.13 | 4.79 | 0 | 0 | 0 |
| 2.25 | 0.11 | 0.07 | 5.02 | 0 | 0 | 0 |
| 2.35 | 0.34 | 0.05 | 3.66 | 0 | 0 | 0 |
| 2.45 | 0.84 | 0.05 | 2.27 | 0.01 | 0 | 0 |
| 2.55 | 1.62 | 0.06 | 1.31 | 0.08 | 0 | 0 |
| 2.65 | 2.36 | 0.10 | 0.79 | 0.14 | 0 | 0 |
| 2.75 | 2.77 | 0.14 | 0.54 | 0.28 | 0.01 | 0 |
| 2.85 | 2.60 | 0.21 | 0.38 | 0.71 | 0.14 | 0 |
| 2.95 | 2.03 | 0.30 | 0.29 | 1.30 | 0.31 | 0 |
| 3.05 | 1.48 | 0.40 | 0.27 | 2.07 | 0.50 | 0 |
| 3.15 | 1.08 | 0.50 | 0.25 | 2.52 | 0.70 | 0 |
| 3.25 | 0.90 | 0.60 | 0.26 | 2.23 | 1.20 | 0.02 |
| 3.35 | 0.80 | 0.77 | 0.32 | 1.52 | 1.93 | 0.05 |
| 3.45 | 0.77 | 0.86 | 0.32 | 0.79 | 3.03 | 0.11 |
| 3.55 | 0.74 | 0.96 | 0.39 | 0.44 | 3.96 | 0.12 |
| 3.65 | 0.71 | 1.04 | 0.48 | 0.26 | 4.46 | 0.36 |
| 3.75 | 0.68 | 1.10 | 0.61 | 0.29 | 3.94 | 0.41 |
| 3.85 | 0.70 | 1.18 | 0.77 | 0.37 | 2.90 | 0.54 |
| 3.95 | 0.71 | 1.25 | 0.88 | 0.46 | 1.77 | 0.56 |
| 4.05 | 0.71 | 1.33 | 1.00 | 0.63 | 1.01 | 0.51 |
| 4.15 | 0.74 | 1.42 | 1.12 | 0.71 | 0.64 | 0.65 |
| 4.25 | 0.79 | 1.47 | 1.24 | 0.86 | 0.45 | 0.57 |
| 4.35 | 0.85 | 1.42 | 1.36 | 0.92 | 0.48 | 0.52 |
| 4.45 | 0.89 | 1.29 | 1.48 | 1.04 | 0.44 | 0.58 |
| 4.55 | 0.94 | 1.12 | 1.55 | 1.10 | 0.47 | 0.71 |
| 4.65 | 0.99 | 1.01 | 1.65 | 1.07 | 0.49 | 0.58 |
| 4.75 | 1.03 | 0.92 | 1.65 | 1.16 | 0.54 | 0.53 |
| 4.85 | 1.07 | 0.87 | 1.61 | 1.14 | 0.61 | 0.69 |
| 4.95 | 1.12 | 0.84 | 1.46 | 1.14 | 0.71 | 0.60 |
| 5.05 | 1.15 | 0.83 | 1.22 | 1.13 | 0.79 | 0.78 |
| 5.15 | 1.19 | 0.83 | 1.04 | 1.15 | 0.87 | 0.79 |
| 5.25 | 1.16 | 0.85 | 0.88 | 1.16 | 0.91 | 0.89 |
| 5.35 | 1.15 | 0.88 | 0.79 | 1.14 | 0.96 | 0.93 |
| 5.45 | 1.14 | 0.91 | 0.74 | 1.07 | 1.00 | 1.07 |
| 5.55 | 1.10 | 0.94 | 0.70 | 1.09 | 1.04 | 1.27 |
| 5.65 | 1.07 | 0.97 | 0.71 | 1.11 | 1.08 | 1.31 |
| 5.75 | 1.02 | 1.01 | 0.72 | 1.06 | 1.15 | 1.40 |
| 5.85 | 0.99 | 1.03 | 0.75 | 1.05 | 1.14 | 1.35 |
| 5.95 | 0.98 | 1.04 | 0.78 | 1.02 | 1.12 | 1.51 |

At 1910 K:

| r (Å) | O–O | O–As | O–Er | As–As | As–Er | Er–Er |
| --- | --- | --- | --- | --- | --- | --- |
| 1.15 | 0.16 | 0 | 0 | 0 | 0 | 0 |
| 1.25 | 0.16 | 0 | 0 | 0 | 0 | 0 |
| 1.35 | 0.05 | 0 | 0 | 0 | 0 | 0 |
| 1.45 | 0 | 0.07 | 0 | 0 | 0 | 0 |
| 1.55 | 0 | 3.08 | 0 | 0 | 0 | 0 |
| 1.65 | 0 | 9.92 | 0 | 0 | 0 | 0 |
| 1.75 | 0 | 7.90 | 0 | 0 | 0 | 0 |
| 1.85 | 0 | 3.38 | 0.06 | 0 | 0 | 0 |
| 1.95 | 0 | 1.19 | 0.68 | 0 | 0 | 0 |
| 2.05 | 0 | 0.38 | 2.79 | 0 | 0 | 0 |
| 2.15 | 0.03 | 0.17 | 4.57 | 0 | 0 | 0 |
| 2.25 | 0.12 | 0.08 | 4.70 | 0 | 0 | 0 |
| 2.35 | 0.40 | 0.06 | 3.52 | 0 | 0 | 0 |
| 2.45 | 0.89 | 0.07 | 2.28 | 0.02 | 0 | 0 |
| 2.55 | 1.61 | 0.08 | 1.42 | 0.08 | 0 | 0 |
| 2.65 | 2.29 | 0.11 | 0.91 | 0.13 | 0.01 | 0 |
| 2.75 | 2.62 | 0.16 | 0.57 | 0.30 | 0.05 | 0 |
| 2.85 | 2.52 | 0.22 | 0.40 | 0.59 | 0.17 | 0 |
| 2.95 | 2.03 | 0.32 | 0.33 | 1.32 | 0.40 | 0 |
| 3.05 | 1.51 | 0.41 | 0.28 | 2.00 | 0.61 | 0 |
| 3.15 | 1.15 | 0.52 | 0.30 | 2.32 | 0.88 | 0 |
| 3.25 | 0.92 | 0.65 | 0.34 | 2.03 | 1.42 | 0.06 |
| 3.35 | 0.82 | 0.78 | 0.37 | 1.56 | 2.06 | 0.07 |
| 3.45 | 0.78 | 0.86 | 0.39 | 0.91 | 3.12 | 0.15 |
| 3.55 | 0.75 | 0.96 | 0.46 | 0.56 | 3.82 | 0.15 |
| 3.65 | 0.71 | 1.04 | 0.57 | 0.37 | 4.00 | 0.46 |
| 3.75 | 0.70 | 1.12 | 0.70 | 0.36 | 3.56 | 0.56 |
| 3.85 | 0.69 | 1.19 | 0.82 | 0.43 | 2.73 | 0.66 |
| 3.95 | 0.71 | 1.26 | 0.91 | 0.51 | 1.67 | 0.71 |
| 4.05 | 0.72 | 1.34 | 1.03 | 0.64 | 1.07 | 0.61 |
| 4.15 | 0.74 | 1.39 | 1.15 | 0.73 | 0.71 | 0.77 |
| 4.25 | 0.79 | 1.42 | 1.21 | 0.79 | 0.55 | 0.75 |
| 4.35 | 0.83 | 1.38 | 1.34 | 0.89 | 0.53 | 0.58 |
| 4.45 | 0.89 | 1.26 | 1.43 | 0.99 | 0.53 | 0.62 |
| 4.55 | 0.92 | 1.14 | 1.55 | 1.04 | 0.56 | 0.65 |
| 4.65 | 0.98 | 1.01 | 1.56 | 1.11 | 0.57 | 0.58 |
| 4.75 | 1.03 | 0.94 | 1.58 | 1.05 | 0.70 | 0.70 |
| 4.85 | 1.09 | 0.85 | 1.51 | 1.11 | 0.71 | 0.67 |
| 4.95 | 1.13 | 0.84 | 1.40 | 1.12 | 0.76 | 0.68 |
| 5.05 | 1.15 | 0.83 | 1.23 | 1.13 | 0.83 | 0.68 |
| 5.15 | 1.17 | 0.83 | 1.05 | 1.09 | 0.89 | 0.81 |
| 5.25 | 1.17 | 0.84 | 0.91 | 1.15 | 0.96 | 0.82 |
| 5.35 | 1.16 | 0.87 | 0.80 | 1.13 | 0.95 | 0.92 |
| 5.45 | 1.14 | 0.92 | 0.71 | 1.11 | 1.02 | 0.93 |
| 5.55 | 1.11 | 0.95 | 0.69 | 1.12 | 1.02 | 1.08 |
| 5.65 | 1.06 | 0.97 | 0.69 | 1.08 | 1.02 | 1.10 |
| 5.75 | 1.03 | 0.99 | 0.73 | 1.08 | 1.04 | 1.25 |
| 5.85 | 0.99 | 1.02 | 0.74 | 1.11 | 1.01 | 1.21 |
| 5.95 | 0.98 | 1.05 | 0.76 | 1.01 | 1.07 | 1.30 |

At 2150 K:

| r (Å) | O–O | O–As | O–Er | As–As | As–Er | Er–Er |
| --- | --- | --- | --- | --- | --- | --- |
| 1.15 | 0.17 | 0 | 0 | 0 | 0 | 0 |
| 1.25 | 0.26 | 0 | 0 | 0 | 0 | 0 |
| 1.35 | 0.04 | 0 | 0 | 0 | 0 | 0 |
| 1.45 | 0.01 | 0.09 | 0 | 0 | 0 | 0 |
| 1.55 | 0 | 3.09 | 0 | 0 | 0 | 0 |
| 1.65 | 0 | 9.25 | 0 | 0 | 0 | 0 |
| 1.75 | 0 | 7.37 | 0 | 0 | 0 | 0 |
| 1.85 | 0 | 3.34 | 0.09 | 0 | 0 | 0 |
| 1.95 | 0 | 1.27 | 0.91 | 0 | 0 | 0 |
| 2.05 | 0.01 | 0.49 | 2.78 | 0 | 0 | 0 |
| 2.15 | 0.05 | 0.23 | 4.29 | 0 | 0 | 0 |
| 2.25 | 0.20 | 0.12 | 4.15 | 0 | 0 | 0 |
| 2.35 | 0.47 | 0.10 | 3.23 | 0 | 0 | 0 |
| 2.45 | 0.97 | 0.10 | 2.06 | 0.01 | 0 | 0 |
| 2.55 | 1.63 | 0.12 | 1.40 | 0.06 | 0 | 0 |
| 2.65 | 2.18 | 0.16 | 0.99 | 0.12 | 0.04 | 0 |
| 2.75 | 2.43 | 0.21 | 0.65 | 0.33 | 0.09 | 0 |
| 2.85 | 2.35 | 0.26 | 0.52 | 0.66 | 0.22 | 0 |
| 2.95 | 1.94 | 0.36 | 0.42 | 1.23 | 0.44 | 0 |
| 3.05 | 1.49 | 0.45 | 0.38 | 1.84 | 0.78 | 0 |
| 3.15 | 1.17 | 0.54 | 0.41 | 2.06 | 1.14 | 0.01 |
| 3.25 | 0.96 | 0.63 | 0.36 | 1.96 | 1.66 | 0.03 |
| 3.35 | 0.86 | 0.78 | 0.42 | 1.53 | 2.15 | 0.06 |
| 3.45 | 0.79 | 0.86 | 0.46 | 1.01 | 2.88 | 0.15 |
| 3.55 | 0.77 | 0.97 | 0.52 | 0.67 | 3.55 | 0.19 |
| 3.65 | 0.74 | 1.03 | 0.59 | 0.51 | 3.65 | 0.33 |
| 3.75 | 0.72 | 1.08 | 0.68 | 0.49 | 3.24 | 0.55 |
| 3.85 | 0.71 | 1.17 | 0.81 | 0.54 | 2.39 | 0.56 |
| 3.95 | 0.71 | 1.25 | 0.96 | 0.58 | 1.58 | 0.60 |
| 4.05 | 0.74 | 1.33 | 1.02 | 0.68 | 1.10 | 0.72 |
| 4.15 | 0.77 | 1.39 | 1.11 | 0.82 | 0.78 | 0.77 |
| 4.25 | 0.83 | 1.39 | 1.18 | 0.85 | 0.63 | 0.68 |
| 4.35 | 0.83 | 1.33 | 1.33 | 0.90 | 0.61 | 0.65 |
| 4.45 | 0.88 | 1.24 | 1.41 | 0.96 | 0.51 | 0.67 |
| 4.55 | 0.94 | 1.16 | 1.42 | 1.01 | 0.59 | 0.68 |
| 4.65 | 0.98 | 1.03 | 1.52 | 1.01 | 0.63 | 0.70 |
| 4.75 | 1.04 | 0.95 | 1.52 | 1.05 | 0.68 | 0.64 |
| 4.85 | 1.09 | 0.90 | 1.44 | 1.14 | 0.70 | 0.77 |
| 4.95 | 1.12 | 0.85 | 1.31 | 1.14 | 0.72 | 0.65 |
| 5.05 | 1.13 | 0.85 | 1.21 | 1.15 | 0.80 | 0.86 |
| 5.15 | 1.15 | 0.86 | 1.01 | 1.18 | 0.86 | 0.89 |
| 5.25 | 1.15 | 0.86 | 0.90 | 1.17 | 0.87 | 0.91 |
| 5.35 | 1.15 | 0.90 | 0.83 | 1.14 | 0.91 | 0.91 |
| 5.45 | 1.12 | 0.92 | 0.77 | 1.12 | 0.90 | 1.02 |
| 5.55 | 1.09 | 0.93 | 0.74 | 1.18 | 1.03 | 1.10 |
| 5.65 | 1.06 | 0.97 | 0.75 | 1.13 | 1.01 | 1.19 |
| 5.75 | 1.03 | 1.01 | 0.75 | 1.03 | 1.01 | 1.21 |
| 5.85 | 0.99 | 1.02 | 0.79 | 1.05 | 1.06 | 1.31 |
| 5.95 | 0.98 | 1.03 | 0.79 | 1.01 | 1.01 | 1.18 |

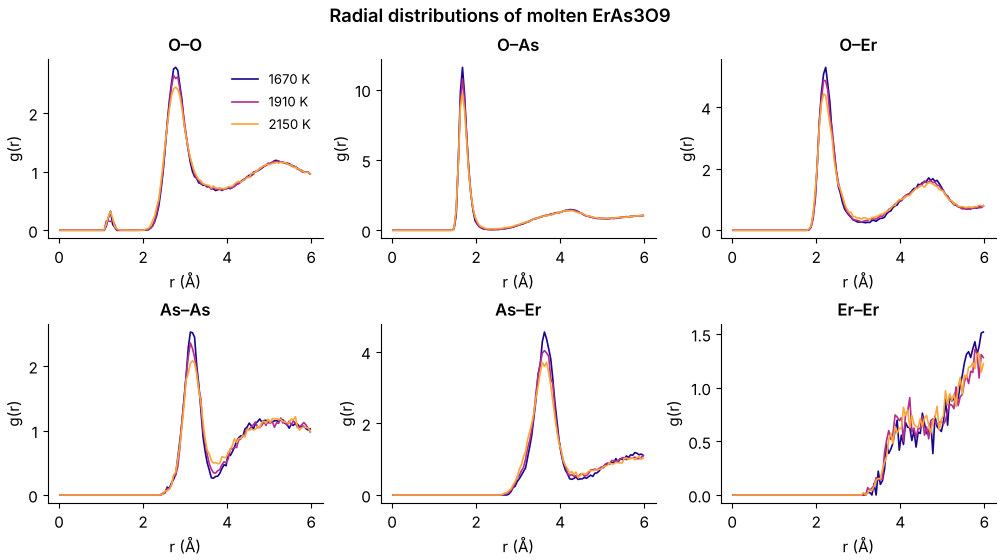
The radial distribution of each pair of elements in molten ErAs3O9, at 1670, 1910 and 2150 K.

The number of neighbours is the integral of 4πr²ρ g(r) out to the minimum after the first peak, on the finer steps. A peak under 0.8 doesn't count, and a pair is left out unless g(r), smoothed, then falls to under 1 and under 0.6 of the peak within the range gathered.

| T (K) | Pair | Peak (Å) | Height | Minimum (Å) | Of the second round the first | Of the first round the second |
| --- | --- | --- | --- | --- | --- | --- |
| 1670 | O–O | 2.78 | 2.8 | 3.80 | 8.63 | 8.63 |
| 1910 | O–O | 2.73 | 2.6 | 3.85 | 9.11 | 9.11 |
| 2150 | O–O | 2.78 | 2.4 | 3.90 | 9.53 | 9.53 |
| 1670 | O–As | 1.68 | 11.6 | 2.40 | 1.31 | 3.92 |
| 1910 | O–As | 1.68 | 10.8 | 2.40 | 1.31 | 3.93 |
| 2150 | O–As | 1.68 | 9.8 | 2.40 | 1.30 | 3.90 |
| 1670 | O–Er | 2.23 | 5.3 | 3.20 | 0.68 | 6.16 |
| 1910 | O–Er | 2.18 | 4.9 | 3.10 | 0.68 | 6.11 |
| 2150 | O–Er | 2.18 | 4.4 | 3.25 | 0.71 | 6.40 |
| 1670 | As–As | 3.12 | 2.5 | 3.70 | 2.04 | 2.04 |
| 1910 | As–As | 3.12 | 2.4 | 3.75 | 2.11 | 2.11 |
| 2150 | As–As | 3.18 | 2.1 | 3.75 | 2.16 | 2.16 |
| 1670 | As–Er | 3.62 | 4.5 | 4.50 | 2.05 | 6.14 |
| 1910 | As–Er | 3.62 | 4.0 | 4.40 | 2.03 | 6.09 |
| 2150 | As–Er | 3.68 | 3.7 | 4.45 | 2.05 | 6.15 |

The same integral, out to about a covalent bond's length, shows bonds between elements that were given negative nominal charges, which those charges don't allow for. The crystal's are counted for as many atoms. All runs began from one melt, so any beyond the crystal's may have formed while that was made.

| T (K) | Pair | Within (Å) | Bonds in the box |
| --- | --- | --- | --- |
| crystal at rest | O–O | 1.70 | 0.0 |
| 1670 | O–O | 1.70 | 3.0 |
| 1910 | O–O | 1.70 | 3.0 |
| 2150 | O–O | 1.70 | 4.1 |

## Diffusion

The mean squared displacement of O, in Å²:

| Time (ps) | 1670 K | 1910 K | 2150 K |
| --- | --- | --- | --- |
| 0.1 | 0.50 | 0.54 | 0.65 |
| 0.2 | 0.84 | 0.92 | 1.13 |
| 0.3 | 1.06 | 1.16 | 1.47 |
| 0.4 | 1.21 | 1.33 | 1.73 |
| 0.7 | 1.46 | 1.57 | 2.25 |
| 1.2 | 1.72 | 1.83 | 2.91 |
| 1.9 | 2.05 | 2.19 | 3.70 |
| 3.1 | 2.46 | 2.73 | 4.92 |
| 5.0 | 3.11 | 3.51 | 6.62 |
| 7.5 | 4.07 | 4.42 | 8.80 |
| 10.0 | 5.12 | 5.38 | 10.92 |
| 12.5 | 6.16 | 6.25 | 13.04 |
| 15.0 | 7.09 | 7.11 | 14.94 |
| 17.5 | 7.95 | 7.97 | 16.76 |
| 20.0 | 9.13 | 8.89 | 18.68 |

The mean squared displacement of As, in Å²:

| Time (ps) | 1670 K | 1910 K | 2150 K |
| --- | --- | --- | --- |
| 0.1 | 0.19 | 0.21 | 0.26 |
| 0.2 | 0.39 | 0.43 | 0.55 |
| 0.3 | 0.52 | 0.58 | 0.77 |
| 0.4 | 0.60 | 0.67 | 0.94 |
| 0.7 | 0.70 | 0.79 | 1.26 |
| 1.2 | 0.80 | 0.92 | 1.67 |
| 1.9 | 0.95 | 1.13 | 2.21 |
| 3.1 | 1.13 | 1.46 | 3.02 |
| 5.0 | 1.40 | 1.94 | 4.30 |
| 7.5 | 1.79 | 2.54 | 5.96 |
| 10.0 | 2.15 | 3.21 | 7.83 |
| 12.5 | 2.50 | 3.83 | 9.56 |
| 15.0 | 2.76 | 4.47 | 11.02 |
| 17.5 | 3.02 | 5.04 | 12.75 |
| 20.0 | 3.30 | 5.68 | 14.44 |

The mean squared displacement of Er, in Å²:

| Time (ps) | 1670 K | 1910 K | 2150 K |
| --- | --- | --- | --- |
| 0.1 | 0.17 | 0.18 | 0.21 |
| 0.2 | 0.36 | 0.41 | 0.49 |
| 0.3 | 0.49 | 0.56 | 0.70 |
| 0.4 | 0.57 | 0.66 | 0.86 |
| 0.7 | 0.67 | 0.78 | 1.15 |
| 1.2 | 0.75 | 0.93 | 1.49 |
| 1.9 | 0.89 | 1.13 | 1.94 |
| 3.1 | 1.06 | 1.45 | 2.62 |
| 5.0 | 1.31 | 1.94 | 3.71 |
| 7.5 | 1.70 | 2.60 | 5.10 |
| 10.0 | 1.92 | 3.26 | 6.53 |
| 12.5 | 2.26 | 3.85 | 7.93 |
| 15.0 | 2.44 | 4.59 | 9.42 |
| 17.5 | 2.75 | 5.19 | 10.64 |
| 20.0 | 2.72 | 6.25 | 12.49 |

D is a sixth of the slope between a tenth and four tenths of the run, with an error from resampling the atoms. The table has it in 10⁻⁵ cm²/s, which is a tenth of an Å²/ps.

| Element | 1670 K | 1910 K | 2150 K |
| --- | --- | --- | --- |
| O | 0.66 ± 0.20 | 0.59 ± 0.04 | 1.34 ± 0.07 |
| As | under 0.21 ± 0.03 | 0.42 ± 0.05 | 1.12 ± 0.10 |
| Er | under 0.16 ± 0.03 | 0.46 ± 0.07 | 0.96 ± 0.16 |

At 1670 K some element had moved under 2 Å by the end of that stretch. The melt is then too thick, or too near a glass, for a viscosity from a run this short, and the small values of D are upper limits.

No ionic conductivity is given for a run that isn't fluid, or in which 3% of the anions or more are bonded to one another.

## Ionic conductivity

If the ions moved independently with their nominal charges, σ would be Σ N q² D / (V kT), which is 16.02 S/cm when q is in e, D in Å²/ps, V in Å³ and kT in eV. At 1910 K that is 16.02 × (216 × 2² × 0.0594 + 72 × 5² × 0.0416 + 24 × 3² × 0.0463)/(5387 × 0.1646) = 2.46 S/cm. Ions that are bound in a complex move together and carry less. So the second value uses the growth of the squared total dipole, Σ q r, between 1 and 3 ps, in the place of 6 t Σ N q² D. Its error is from five blocks.

| T (K) | Independent (S/cm) | Dipole's growth over 6 t V (e²/Å ps) | Together (S/cm) |
| --- | --- | --- | --- |
| 1910 | 2.46 ± 0.17 | 8.21e-3 ± 7.93e-4 | 0.80 ± 0.08 |

## Viscosity

The viscosity is V/kT times the integral of a shear stress's correlation with itself. Five independent shear stresses were followed, each in two halves of the run, and the error is the standard error of those ten. The table has the integral in mPa s against its upper limit.

| Limit (ps) | 1670 K | 1910 K | 2150 K |
| --- | --- | --- | --- |
| 0.2 | 3.26 ± 0.55 | 2.30 ± 0.27 | 2.53 ± 0.24 |
| 0.4 | 5.39 ± 1.07 | 3.37 ± 0.50 | 3.79 ± 0.46 |
| 0.6 | 7.43 ± 1.61 | 4.23 ± 0.71 | 4.87 ± 0.67 |
| 0.8 | 9.30 ± 2.16 | 5.24 ± 0.93 | 5.78 ± 0.87 |
| 1.0 | 11.17 ± 2.70 | 6.07 ± 1.14 | 6.65 ± 1.07 |
| 1.2 | 12.77 ± 3.22 | 6.81 ± 1.38 | 7.32 ± 1.27 |
| 1.4 | 14.40 ± 3.77 | 7.49 ± 1.60 | 7.97 ± 1.46 |
| 1.6 | 15.99 ± 4.31 | 8.20 ± 1.80 | 8.49 ± 1.67 |
| 1.8 | 17.43 ± 4.85 | 8.86 ± 2.00 | 8.98 ± 1.81 |
| 2.0 | 18.91 ± 5.37 | 9.40 ± 2.20 | 9.43 ± 2.02 |
| 2.2 | 20.47 ± 5.92 | 10.00 ± 2.40 | 9.97 ± 2.18 |
| 2.4 | 21.81 ± 6.45 | 10.45 ± 2.56 | 10.45 ± 2.34 |
| 2.6 | 23.30 ± 6.92 | 10.99 ± 2.68 | 10.85 ± 2.48 |
| 2.8 | 24.59 ± 7.38 | 11.57 ± 2.80 | 11.09 ± 2.60 |
| 3.0 | 25.80 ± 7.83 | 12.03 ± 2.92 | 11.35 ± 2.75 |
| 3.2 | 27.02 ± 8.29 | 12.39 ± 3.04 | 11.64 ± 2.90 |
| 3.4 | 28.08 ± 8.76 | 12.86 ± 3.18 | 11.80 ± 3.06 |
| 3.6 | 29.20 ± 9.21 | 13.12 ± 3.31 | 11.96 ± 3.20 |
| 3.8 | 30.38 ± 9.63 | 13.41 ± 3.45 | 11.89 ± 3.29 |
| 4.0 | 31.47 ± 10.03 | 13.75 ± 3.57 | 11.87 ± 3.35 |

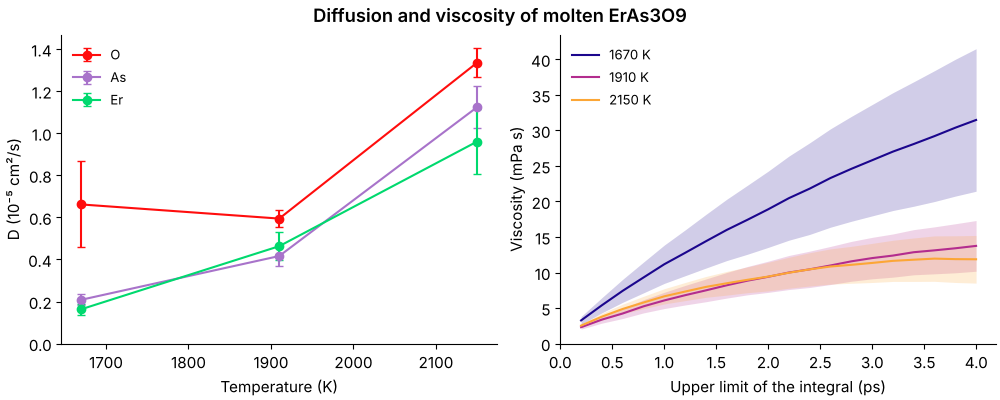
Each element's diffusion coefficient in molten ErAs3O9 against temperature (left), and the Green–Kubo integral of its shear stress with its standard error (right). Its noise grows with the limit, so a viscosity is read from the first stretch that rises by under 15%, if there is one, and leaves out any later drift.

Noise grows with the limit, so the value taken is the mean over the first stretch, from 0.6, 1, 1.4 or 2 ps to twice that, in which the integral rises by under 15%. Half that stretch's change is added to its error in quadrature. Failing such a stretch the last is used, and gives only a lower limit if the rise is larger than the error. At 1670 K it is not resolved. At 1910 K it is over 11.82 ± 3.64 mPa s, from 2 to 4 ps. At 2150 K it is 11.12 ± 3.00 mPa s, from 2 to 4 ps.

Further known sources of error: the dynamics' short sampling or drift.
